# Inelastic neutron scattering: Ca3Sc2P4O16, polymorph F2

The nominal charges in Ca3Sc2P4O16 are Ca +2, Sc +3, P +5 and O -2.

The phonons here are calculated in the learned interatomic potential that was used for the structure search.

A neutron that creates a phonon loses that phonon's energy, so the scattering at each momentum transfer Q maps the spectrum. For one mode of angular frequency ω and eigenvector e, the strength is |Σ b·exp(−Q·U·Q/2)·(Q·e)/√m|²·(n + 1)·ħ/(2ω). Σ runs over the primitive cell's N atoms, b is the natural element's coherent scattering length in pymatgen's table, U the atom's mean square displacement, m its mass and n the mode's occupation. The dynamical matrix is taken at Q with the atoms' positions in its phases, so e already holds the phase factor through which the atoms interfere. S(Q, E) is the sum of the strengths in an energy bin, averaged over the directions of Q, and divided by N and by the bin's width. Modes under 0.1 THz are left out.

Polymorph F2's values are those of ordering F2-1 (P1, 50 atoms) alone. It stands for 100% of the weight at 300 K, which is its own and that of any other orderings that weren't calculated and are assigned to it. It is periodic, so disorder among the sites isn't included.

## Polymorph F2

The phonons are the learned potential's, from a supercell of 3400 atoms. In each of 40 shells of Q, 0.25 1/Å thick, 100 vectors were drawn at random. The table gives S(Q, E) in thousandths of fm² per meV and atom, averaged over ranges of Q in 1/Å. Empty rows are skipped. Below the optical modes the scattering comes from few of the vectors, and is the least sure. Warming fills the low modes, but its thermal factor also weakens every one-phonon line, so the warm spectrum can lie under the cold one at high energies.

| Energy (meV) | 20 K, Q 0 to 2 | 20 K, Q 2 to 4 | 20 K, Q 4 to 6 | 20 K, Q 6 to 8 | 20 K, Q 8 to 10 | 300 K, Q 2 to 10 |
| --- | --- | --- | --- | --- | --- | --- |
| 0.0 to 2.6 | 0.1 | 1.2 | 7.8 | 14.5 | 45.9 | 133.4 |
| 2.6 to 5.2 | 0.3 | 3.1 | 15.0 | 23.7 | 34.1 | 90.1 |
| 5.2 to 7.8 | 1.1 | 10.9 | 29.4 | 50.9 | 74.0 | 131.5 |
| 7.8 to 10.4 | 2.6 | 29.3 | 74.5 | 128.2 | 195.0 | 256.3 |
| 10.4 to 13.0 | 2.8 | 29.2 | 79.3 | 140.2 | 201.2 | 221.7 |
| 13.0 to 15.6 | 2.8 | 30.4 | 78.2 | 136.9 | 212.4 | 192.6 |
| 15.6 to 18.2 | 2.6 | 27.3 | 70.6 | 119.3 | 186.3 | 152.0 |
| 18.2 to 20.7 | 2.4 | 23.7 | 62.6 | 107.0 | 162.7 | 121.5 |
| 20.7 to 23.3 | 2.5 | 23.9 | 65.1 | 106.1 | 166.8 | 114.3 |
| 23.3 to 25.9 | 2.5 | 21.4 | 57.4 | 99.8 | 154.3 | 98.0 |
| 25.9 to 28.5 | 2.3 | 20.2 | 50.1 | 88.3 | 137.7 | 82.8 |
| 28.5 to 31.1 | 2.0 | 16.7 | 44.9 | 78.5 | 116.8 | 68.7 |
| 31.1 to 33.7 | 1.9 | 14.1 | 37.5 | 63.3 | 101.6 | 56.3 |
| 33.7 to 36.3 | 2.0 | 13.1 | 36.5 | 61.0 | 94.9 | 52.0 |
| 36.3 to 38.9 | 1.9 | 11.0 | 30.8 | 51.9 | 81.3 | 43.3 |
| 38.9 to 41.5 | 1.8 | 10.2 | 29.2 | 49.1 | 76.8 | 40.3 |
| 41.5 to 44.1 | 1.6 | 9.9 | 27.2 | 46.3 | 72.7 | 37.5 |
| 44.1 to 46.7 | 1.1 | 7.0 | 19.4 | 31.9 | 52.1 | 26.2 |
| 46.7 to 49.3 | 0.6 | 3.6 | 10.0 | 15.9 | 27.2 | 12.5 |
| 49.3 to 51.9 | 0.9 | 5.2 | 14.9 | 25.2 | 38.0 | 17.1 |
| 51.9 to 54.5 | 0.7 | 3.7 | 9.4 | 17.0 | 27.7 | 11.5 |
| 54.5 to 57.1 | 1.4 | 7.5 | 21.1 | 37.1 | 54.8 | 23.9 |
| 57.1 to 59.7 | 1.4 | 6.5 | 18.5 | 32.0 | 48.5 | 21.0 |
| 59.7 to 62.2 | 0.8 | 4.1 | 11.8 | 20.0 | 31.1 | 13.7 |
| 67.4 to 70.0 | 0.7 | 4.0 | 15.2 | 22.7 | 39.1 | 15.7 |
| 70.0 to 72.6 | 0.7 | 3.9 | 15.2 | 22.4 | 38.6 | 15.5 |
| 72.6 to 75.2 | 0.8 | 4.6 | 16.6 | 25.8 | 44.0 | 17.8 |
| 75.2 to 77.8 | 0.5 | 2.8 | 9.9 | 15.3 | 25.9 | 10.5 |
| 77.8 to 80.4 | 0.5 | 2.5 | 9.5 | 14.0 | 25.7 | 10.1 |
| 80.4 to 83.0 | 0.7 | 3.4 | 12.9 | 19.7 | 34.3 | 13.8 |
| 83.0 to 85.6 | 0.1 | 0.3 | 1.2 | 2.2 | 3.7 | 1.5 |
| 111.5 to 114.1 | 0.0 | 0.0 | 0.0 | 0.1 | 0.1 | 0.0 |
| 114.1 to 116.7 | 0.2 | 0.7 | 1.7 | 3.9 | 4.9 | 2.2 |
| 119.3 to 121.9 | 0.2 | 0.7 | 1.8 | 4.0 | 5.3 | 2.4 |
| 121.9 to 124.5 | 0.7 | 3.0 | 6.6 | 14.4 | 20.0 | 8.6 |
| 124.5 to 127.1 | 0.9 | 3.8 | 8.4 | 19.0 | 25.8 | 11.0 |
| 127.1 to 129.7 | 0.5 | 2.8 | 5.4 | 13.2 | 16.4 | 7.2 |
| 129.7 to 132.3 | 0.3 | 3.0 | 4.5 | 11.6 | 13.2 | 6.2 |
| 132.3 to 134.9 | 0.3 | 2.9 | 4.1 | 11.6 | 12.0 | 6.0 |
| 134.9 to 137.5 | 0.2 | 2.3 | 3.3 | 9.3 | 10.0 | 4.9 |
| 137.5 to 140.0 | 0.1 | 1.3 | 1.8 | 5.2 | 5.4 | 2.7 |
| 140.0 to 142.6 | 0.1 | 1.0 | 1.4 | 3.6 | 4.2 | 2.0 |
| 142.6 to 145.2 | 0.1 | 1.1 | 1.5 | 4.2 | 4.5 | 2.2 |
| 145.2 to 147.8 | 0.1 | 1.4 | 1.8 | 5.0 | 5.6 | 2.7 |
| 147.8 to 150.4 | 0.1 | 1.1 | 1.4 | 3.7 | 4.1 | 2.0 |
| 150.4 to 153.0 | 0.0 | 0.1 | 0.1 | 0.4 | 0.4 | 0.2 |

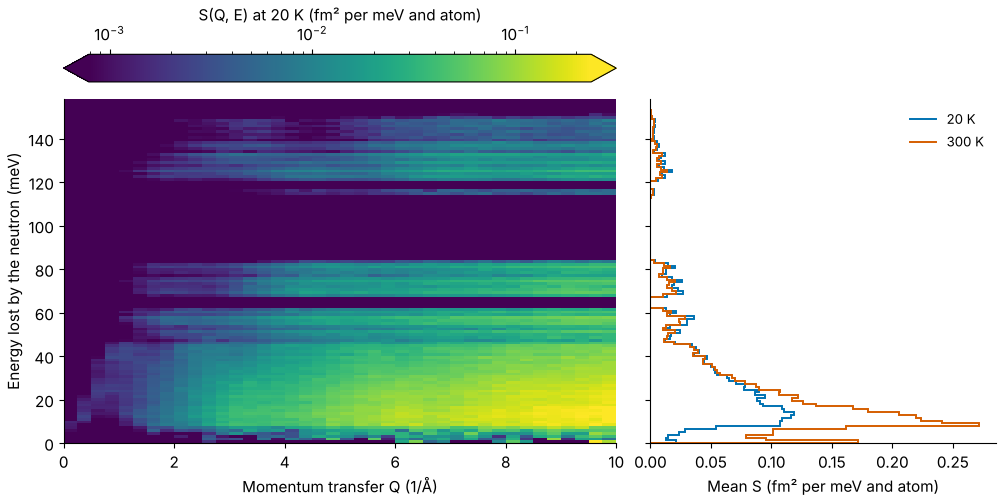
The coherent one-phonon scattering by a powder of F2 at 20 K (left, on a logarithmic scale), and its mean over Q from 2 to 10 1/Å at two temperatures (right). The speckle comes from sampling 100 vectors in each shell of Q.

These are the peaks of the mean spectrum at 20 K. A peak is a bin, 1.30 meV wide, that stands over three combined standard errors above the dip between it and any higher one. The search starts after the first bin that lies wholly above 0.1 THz, and at most the ten highest are listed.

| Energy (meV) | THz | S (fm² per meV and atom) | Standard error of S over ten batches of directions |
| --- | --- | --- | --- |
| 13.6 | 3.29 | 0.1186 | ±0.0015 |
| 21.4 | 5.17 | 0.0946 | ±0.0010 |
| 42.1 | 10.19 | 0.0405 | ±0.0007 |
| 51.2 | 12.39 | 0.0246 | ±0.0004 |
| 57.7 | 13.95 | 0.0363 | ±0.0003 |
| 60.3 | 14.58 | 0.0208 | ±0.0004 |
| 69.4 | 16.78 | 0.0267 | ±0.0005 |
| 74.6 | 18.03 | 0.0258 | ±0.0004 |
| 81.0 | 19.60 | 0.0204 | ±0.0005 |
| 125.1 | 30.26 | 0.0177 | ±0.0002 |

## Limits

As a test, six supercells were drawn from the harmonic phonons' own distribution of displacements, with zero-point motion. This is the rms force that the harmonic constants miss in them, as a share of the whole, at the first of 100, 300 and 600 K where it passes 40%. The test's supercell is smaller than the phonons', and has harmonic constants of its own. A large share need not shift an element's mean frequency much.

| T (K) | All atoms of F2 | O | P | Ca | Sc |
| --- | --- | --- | --- | --- | --- |
| 600 | 29% | 32% | 23% | 42% | 30% |

The bars cover the sampling alone. Incoherent scattering, absorption, scattering by several phonons and the modes' widths are left out, as is which Q and E an instrument can reach. With the force constants interpolated between the supercell's own wave vectors, F2 has imaginary modes down to 0.19i THz, which are left out of any sum that meets them. At q = (1/24, −1/12, −1/8) in the conventional cell's reciprocal axes, interpolation gives 0.19i THz, and a supercell that holds that wave vector gives 0.54 THz. So that mode is an artefact of the interpolation. For Ca in F2 42% of the rms force isn't harmonic at 600 K, so that element's motion is rough from there. No separate long-range electric term is added to the phonons, so the splitting of longitudinal from transverse optical modes is missing at Γ and rough near it.
